# Thermal expansion and heat capacity: SbWS4F, polymorph S2

The nominal charges in SbWS4F are Sb +3, W +6, S -2 and F -1.

The phonons here are calculated in the learned interatomic potential that was used for the structure search.

A harmonic crystal doesn't expand. A real one does because its frequencies change with strain, so that straining it can lower the phonons' free energy at the cost of some elastic energy. Two routes are taken. The first expands to first order about the static structure, which gives every direction. The second finds the least of the free energy over several volumes, which also gives the bulk modulus against temperature, but it keeps the static shape of the cell at each volume. Neither includes the change of frequency that the phonons' own amplitudes bring.

## Polymorph S2

The structure (P1, 42 atoms) was taken from DFT and relaxed again in the learned potential, since phonons need a structure at rest in the forces that are used. Its volume went from 21.614 to 21.443 Å³ per atom, a change of −0.8%, and the furthest that an atom moved within the cell was 0.128 Å. The conventional cell is then a = 5.489, b = 9.373 and c = 17.752 Å, with α = 84.5°, β = 82.2° and γ = 89.8°.

The force constants come from moving each of the 42 atoms of the primitive cell by ±0.02 Å along three axes, in a supercell of 1764 atoms. On a mesh of 12×8×4 wave vectors, which avoids Γ, the frequencies reach 18.28 THz and average 7.40 THz. The lowest is 0.17 THz, so none is imaginary.

The mesh's modes are spread as follows, per atom of the crystal. Each mode is divided among the elements by their shares of its kinetic energy.

| Frequency (THz) | All | F | S | Sb | W |
| --- | --- | --- | --- | --- | --- |
| 0.00 to 0.61 | 0.0150 | 0.0013 | 0.0041 | 0.0061 | 0.0034 |
| 0.61 to 1.22 | 0.1364 | 0.0239 | 0.0437 | 0.0603 | 0.0085 |
| 1.22 to 1.83 | 0.1782 | 0.0236 | 0.0647 | 0.0766 | 0.0133 |
| 1.83 to 2.44 | 0.1998 | 0.0351 | 0.0713 | 0.0749 | 0.0186 |
| 2.44 to 3.05 | 0.1538 | 0.0277 | 0.0621 | 0.0402 | 0.0238 |
| 3.05 to 3.66 | 0.1489 | 0.0165 | 0.0578 | 0.0397 | 0.0350 |
| 3.66 to 4.27 | 0.2252 | 0.0187 | 0.0942 | 0.0387 | 0.0737 |
| 4.27 to 4.88 | 0.1892 | 0.0246 | 0.0581 | 0.0135 | 0.0930 |
| 4.88 to 5.48 | 0.0809 | 0.0005 | 0.0142 | 0.0001 | 0.0660 |
| 5.48 to 6.09 | 0.0615 | 0.0079 | 0.0430 | 0.0024 | 0.0083 |
| 6.09 to 6.70 | 0.0857 | 0.0384 | 0.0431 | 0.0042 | 0.0000 |
| 6.70 to 7.31 | 0.0492 | 0.0435 | 0.0033 | 0.0025 | 0.0000 |
| 7.31 to 7.92 | 0.0079 | 0.0001 | 0.0061 | 0.0017 | 0.0000 |
| 7.92 to 8.53 | 0.0454 | 0.0302 | 0.0087 | 0.0064 | 0.0000 |
| 8.53 to 9.14 | 0.0840 | 0.0107 | 0.0610 | 0.0122 | 0.0000 |
| 9.14 to 9.75 | 0.1651 | 0.0012 | 0.1484 | 0.0150 | 0.0005 |
| 9.75 to 10.36 | 0.1390 | 0.0003 | 0.1303 | 0.0064 | 0.0020 |
| 10.36 to 10.97 | 0.3389 | 0.0001 | 0.2990 | 0.0012 | 0.0386 |
| 10.97 to 11.58 | 0.2098 | 0.0003 | 0.1827 | 0.0076 | 0.0191 |
| 11.58 to 12.19 | 0.0446 | 0.0000 | 0.0374 | 0.0000 | 0.0072 |
| 12.19 to 12.80 | 0.1404 | 0.0000 | 0.1265 | 0.0000 | 0.0139 |
| 12.80 to 13.41 | 0.0144 | 0.0000 | 0.0109 | 0.0000 | 0.0035 |
| 13.41 to 14.02 | 0.0486 | 0.0000 | 0.0483 | 0.0001 | 0.0003 |
| 14.63 to 15.24 | 0.0997 | 0.0046 | 0.0945 | 0.0006 | 0.0000 |
| 15.24 to 15.85 | 0.0391 | 0.0337 | 0.0006 | 0.0048 | 0.0000 |
| 15.85 to 16.45 | 0.0417 | 0.0359 | 0.0002 | 0.0055 | 0.0000 |
| 16.45 to 17.06 | 0.0100 | 0.0087 | 0.0000 | 0.0014 | 0.0000 |
| 17.06 to 17.67 | 0.0258 | 0.0223 | 0.0001 | 0.0034 | 0.0000 |
| 17.67 to 18.28 | 0.0218 | 0.0187 | 0.0001 | 0.0030 | 0.0000 |

### Heat capacity and entropy

With x = hν/kT, a mode adds k·x²eˣ/(eˣ − 1)² to the heat capacity, k[x/(eˣ − 1) − ln(1 − e⁻ˣ)] to the entropy, and hν/2 + kT ln(1 − e⁻ˣ) to the free energy. These are averaged over the mesh, and given per atom. The mean square frequency is 75.16 THz², which corresponds to a Debye temperature of (h/k)·√(5⟨ν²⟩/3) = 537 K.

| T (K) | Free energy (meV) | Energy (meV) | Entropy (k) | Cv (k) | Cv (J/(g K)) |
| --- | --- | --- | --- | --- | --- |
| 0 | 45.88 | 45.88 | 0.0000 | 0.0000 | 0.0000 |
| 30 | 45.70 | 46.27 | 0.2203 | 0.4046 | 0.0520 |
| 40 | 45.45 | 46.70 | 0.3620 | 0.5866 | 0.0754 |
| 50 | 45.07 | 47.28 | 0.5109 | 0.7516 | 0.0966 |
| 75 | 43.57 | 49.29 | 0.8845 | 1.1042 | 0.1419 |
| 100 | 41.27 | 52.00 | 1.2452 | 1.4119 | 0.1815 |
| 125 | 38.22 | 55.34 | 1.5900 | 1.6822 | 0.2162 |
| 150 | 34.43 | 59.22 | 1.9175 | 1.9093 | 0.2454 |
| 200 | 24.86 | 68.22 | 2.5159 | 2.2426 | 0.2882 |
| 250 | 12.86 | 78.37 | 3.0410 | 2.4565 | 0.3157 |
| 300 | −1.26 | 89.28 | 3.5021 | 2.5960 | 0.3337 |
| 350 | −17.24 | 100.68 | 3.9098 | 2.6900 | 0.3457 |
| 400 | −34.89 | 112.42 | 4.2735 | 2.7557 | 0.3542 |
| 450 | −54.02 | 124.40 | 4.6010 | 2.8029 | 0.3602 |
| 500 | −74.49 | 136.56 | 4.8982 | 2.8380 | 0.3648 |
| 600 | −119.01 | 161.23 | 5.4202 | 2.8852 | 0.3708 |
| 700 | −167.69 | 186.23 | 5.8673 | 2.9147 | 0.3746 |
| 800 | −219.97 | 211.44 | 6.2578 | 2.9341 | 0.3771 |
| 900 | −275.42 | 236.78 | 6.6043 | 2.9477 | 0.3789 |
| 1000 | −333.69 | 262.23 | 6.9154 | 2.9574 | 0.3801 |

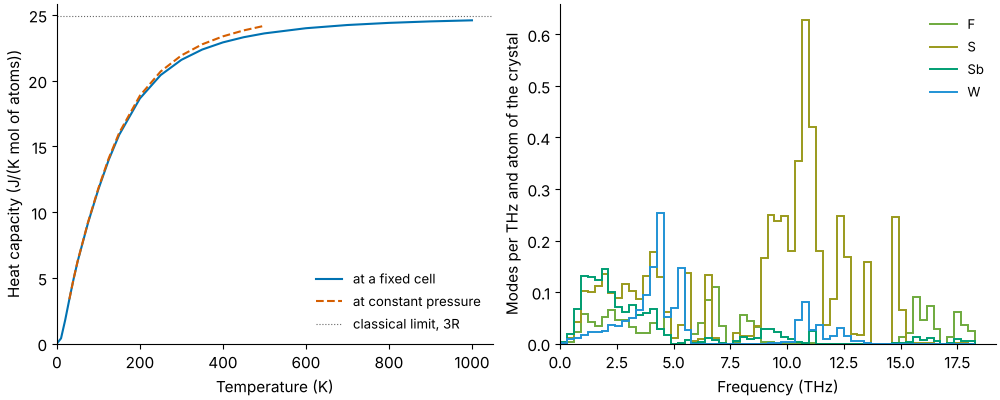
The lattice's heat capacity in S2 (left), and the density of the phonons from which it comes, divided among the elements by their shares of each mode's kinetic energy (right). The curve at constant pressure ends before the strain from warming passes 1.7% in the mean or 3% in one direction.

### Stiffness

The cell was strained by ±0.6% in each of the six Voigt directions, with shears as engineering strains, and its atoms were relaxed each time. x, y and z are the Cartesian axes in which the conventional cell's unit vectors are a = (1.000, 0.001, 0.001), b = (0.003, 1.000, 0.002), c = (0.135, 0.093, 0.986). Stresses are in GPa, and positive in tension.

| Strain | xx | yy | zz | yz | xz | xy | Energy (meV/atom) | Largest shift (Å) |
| --- | --- | --- | --- | --- | --- | --- | --- | --- |
| +xx | 0.726 | 0.150 | 0.026 | 0.000 | 0.001 | −0.014 | 0.294 | 0.014 |
| −xx | −0.755 | −0.151 | −0.025 | 0.000 | −0.001 | 0.008 | 0.301 | 0.019 |
| +yy | 0.152 | 0.680 | 0.058 | −0.005 | 0.003 | −0.026 | 0.277 | 0.024 |
| −yy | −0.149 | −0.706 | −0.059 | 0.005 | −0.004 | 0.022 | 0.283 | 0.022 |
| +zz | 0.025 | 0.058 | 0.142 | −0.005 | 0.002 | −0.009 | 0.060 | 0.026 |
| −zz | −0.025 | −0.059 | −0.153 | 0.006 | −0.003 | 0.005 | 0.060 | 0.022 |
| +yz | 0.001 | −0.005 | −0.006 | 0.026 | −0.001 | −0.002 | 0.013 | 0.018 |
| −yz | 0.001 | 0.006 | 0.005 | −0.027 | 0.001 | −0.001 | 0.011 | 0.017 |
| +xz | 0.002 | 0.004 | 0.002 | −0.001 | 0.040 | 0.012 | 0.017 | 0.018 |
| −xz | 0.000 | −0.004 | −0.004 | 0.001 | −0.041 | −0.014 | 0.018 | 0.017 |
| +xy | −0.012 | −0.024 | −0.008 | −0.001 | 0.013 | 0.227 | 0.091 | 0.041 |
| −xy | 0.010 | 0.025 | 0.007 | 0.001 | −0.013 | −0.232 | 0.095 | 0.033 |

Each column of the stiffness is the difference between two such stresses over 0.012. So C₁₁ = (0.726 − (−0.755))/0.012 = 123.4 GPa. Making the matrix symmetric and giving it the relaxed structure's symmetry changes no entry by more than 0.1 GPa.

| C (GPa) | xx | yy | zz | yz | xz | xy |
| --- | --- | --- | --- | --- | --- | --- |
| xx | 123.4 | 25.1 | 4.2 | 0.0 | 0.2 | −1.8 |
| yy | 25.1 | 115.5 | 9.7 | −0.9 | 0.6 | −4.0 |
| zz | 4.2 | 9.7 | 24.6 | −0.9 | 0.5 | −1.2 |
| yz | 0.0 | −0.9 | −0.9 | 4.4 | −0.2 | −0.1 |
| xz | 0.2 | 0.6 | 0.5 | −0.2 | 6.7 | 2.2 |
| xy | −1.8 | −4.0 | −1.2 | −0.1 | 2.2 | 38.3 |

Its least eigenvalue is 4.4 GPa, so it resists every strain. Its inverse is the compliance S, and one over the sum of S's upper left nine entries is the static bulk modulus under even pressure, 20.5 GPa.

### Grüneisen parameters

The force constants were calculated again in each of the twelve strained cells. A mode with eigenvector e and angular frequency ω then has γᵢ = −⟨e|∂D/∂εᵢ|e⟩/(2ω²) = −∂ln ω/∂εᵢ, where D is the dynamical matrix, and its volume parameter is the mean of γ along x, y and z. The optical modes at Γ are these. Modes within 0.005 THz share their mean. No separate long-range electric term is added to the phonons, so the splitting of longitudinal from transverse optical modes is missing at Γ and rough near it.

| Mode | THz | Mostly | γ xx | γ yy | γ zz | γ volume |
| --- | --- | --- | --- | --- | --- | --- |
| 4 | 0.36 | W 33% | −2.35 | 0.35 | 3.98 | 0.66 |
| 5 | 0.58 | Sb 37% | 0.96 | 2.46 | 5.53 | 2.98 |
| 6 | 0.67 | Sb 55% | −4.86 | 0.89 | 8.98 | 1.67 |
| 7 | 0.69 | Sb 51% | −1.14 | 1.44 | 4.96 | 1.75 |
| 8 | 1.04 | F 54% | −5.74 | 0.80 | 10.89 | 1.98 |
| 9 | 1.06 | Sb 43% | −0.71 | 1.46 | 5.78 | 2.18 |
| 10 | 1.14 | Sb 48% | 1.59 | −0.21 | 1.64 | 1.01 |
| 11 | 1.22 | Sb 59% | −0.14 | 0.23 | 4.71 | 1.60 |
| 12 | 1.25 | Sb 45% | 0.66 | 0.74 | 3.29 | 1.56 |
| 13 | 1.30 | F 49% | 1.73 | 5.62 | 3.26 | 3.54 |
| 14 | 1.38 | S 68% | −0.24 | 0.42 | 4.75 | 1.64 |
| 15 | 1.48 | S 66% | 0.35 | 1.40 | 3.07 | 1.61 |
| 16 | 1.59 | F 60% | 0.28 | 0.21 | 4.89 | 1.80 |
| 17 | 1.66 | S 59% | 0.35 | −0.42 | 4.19 | 1.37 |
| 18 | 1.83 | Sb 54% | 0.33 | 0.40 | 2.68 | 1.13 |
| 19 | 1.91 | F 48% | 0.66 | 0.77 | 1.31 | 0.91 |
| 20 | 1.99 | Sb 52% | 0.09 | 0.77 | 3.06 | 1.31 |
| 21 | 2.10 | S 47% | 0.67 | 0.07 | 3.66 | 1.46 |
| 22 | 2.18 | Sb 50% | 1.06 | 0.08 | 3.88 | 1.67 |
| 23 | 2.29 | F 59% | −1.09 | 2.35 | 3.92 | 1.73 |
| 24 | 2.45 | S 62% | 0.70 | 2.23 | 1.51 | 1.48 |
| 25 | 2.58 | Sb 53% | 0.45 | −0.07 | 1.27 | 0.55 |
| 26 | 2.60 | S 38% | 0.23 | 0.45 | 2.27 | 0.98 |
| 27 | 2.63 | Sb 52% | 2.24 | 1.35 | 2.40 | 2.00 |
| 28 | 2.71 | Sb 51% | 0.87 | 0.07 | 1.47 | 0.80 |
| 29 | 2.88 | W 70% | −0.09 | 2.00 | 0.31 | 0.74 |
| 30 | 2.90 | W 70% | −0.15 | 2.00 | 0.38 | 0.74 |
| 31 | 3.08 | Sb 53% | −1.02 | −0.20 | 0.35 | −0.29 |
| 32 | 3.17 | Sb 69% | −1.13 | −0.05 | 0.08 | −0.37 |
| 33 | 3.22 | Sb 52% | −1.13 | −0.21 | 0.55 | −0.26 |
| 34 | 3.26 | S 66% | −0.80 | −0.15 | 1.01 | 0.02 |
| 35 | 3.60 | W 73% | 2.25 | 0.88 | 0.06 | 1.06 |
| 36 | 3.62 | W 75% | 2.32 | 0.93 | 0.10 | 1.12 |
| 37 | 3.67 | S 72% | 0.63 | 1.02 | 2.12 | 1.26 |
| 38 | 3.74 | S 79% | 0.22 | 0.33 | 1.32 | 0.62 |
| 39 | 3.81 | S 71% | 0.53 | 0.68 | 0.40 | 0.54 |
| 40 | 3.83 | S 69% | 0.60 | 1.11 | 1.12 | 0.94 |
| 41 | 4.00 | W 70% | 1.67 | 0.93 | 0.04 | 0.88 |
| 42 | 4.06 | F 36% | 0.85 | 1.77 | 0.66 | 1.09 |
| 43 | 4.09 | S 46% | 0.57 | 1.15 | 1.63 | 1.12 |
| 44 | 4.24 | S 41% | 0.61 | 1.00 | 0.29 | 0.63 |
| 45 | 4.36 | W 88% | 1.49 | 1.11 | 0.04 | 0.88 |
| 46 | 4.37 | W 83% | 1.89 | 0.69 | 0.09 | 0.89 |
| 47 | 4.39 | W 87% | 1.59 | 1.00 | 0.10 | 0.90 |
| 48 | 4.54 | S 69% | 0.23 | 1.14 | 1.53 | 0.97 |
| 49 | 4.59 | W 81% | 1.14 | 1.12 | 0.02 | 0.76 |
| 50 | 4.61 | W 80% | 1.04 | 1.08 | 0.08 | 0.74 |
| 51 | 4.68 | W 86% | 0.03 | 2.95 | 0.04 | 1.01 |
| 52 | 4.68 | W 85% | 0.03 | 2.95 | 0.04 | 1.01 |
| 53 | 4.72 | S 50% | 0.31 | 1.50 | 1.23 | 1.01 |
| 54 | 5.34 | W 88% | 1.75 | 0.41 | 0.06 | 0.74 |
| 55 | 5.45 | S 82% | 0.53 | 0.69 | 0.34 | 0.52 |
| 56 | 5.62 | S 86% | 0.78 | 0.87 | 0.48 | 0.71 |
| 57 | 5.71 | W 82% | 1.29 | 1.49 | 0.01 | 0.93 |
| 58 | 5.71 | W 82% | 1.29 | 1.49 | 0.01 | 0.93 |
| 59 | 6.00 | F 72% | −0.18 | 0.30 | −0.09 | 0.01 |
| 60 | 6.55 | S 85% | 0.70 | 0.96 | 0.46 | 0.70 |
| 61 | 6.59 | S 84% | 0.77 | 1.00 | 0.36 | 0.71 |
| 62 | 6.78 | F 86% | 1.03 | 0.39 | 0.45 | 0.62 |
| 63 | 6.99 | F 90% | 1.03 | 0.38 | 0.22 | 0.54 |
| 64 | 7.07 | F 96% | 0.26 | 1.26 | −0.11 | 0.47 |
| 65 | 7.60 | S 78% | −1.71 | −0.29 | −0.25 | −0.75 |
| 66 | 7.61 | S 78% | −1.70 | −0.29 | −0.30 | −0.77 |
| 67 | 8.25 | F 82% | 0.75 | 0.31 | 0.15 | 0.41 |
| 68 | 8.54 | F 73% | 0.30 | 0.58 | 0.06 | 0.31 |
| 69 | 9.00 | S 100% | 0.77 | 0.15 | 0.07 | 0.33 |
| 70 | 9.06 | S 99% | 0.17 | 0.72 | 0.04 | 0.31 |
| 71 | 9.08 | S 83% | 0.17 | 0.65 | 0.10 | 0.31 |
| 72 | 9.16 | S 72% | 0.19 | 0.60 | 0.17 | 0.32 |
| 73 | 9.45 | S 90% | 0.31 | 0.13 | −0.09 | 0.12 |
| 74 | 9.47 | S 90% | 0.36 | 0.08 | −0.10 | 0.12 |
| 75 | 9.64 | S 90% | 0.66 | 0.39 | 0.03 | 0.36 |
| 76 | 9.65 | S 97% | 0.66 | 0.39 | 0.03 | 0.36 |
| 77 | 9.66 | S 95% | 0.83 | 0.42 | 0.08 | 0.44 |
| 78 | 9.68 | S 86% | 0.17 | 0.48 | 0.05 | 0.23 |
| 79 | 9.77 | S 83% | 0.05 | 0.24 | 0.10 | 0.13 |
| 80 | 9.78 | S 85% | 0.12 | 0.18 | 0.07 | 0.12 |
| 81 | 9.86 | S 98% | 0.72 | 0.64 | 0.08 | 0.48 |
| 82 | 10.35 | S 99% | 1.00 | 0.64 | 0.11 | 0.59 |
| 83 | 10.40 | S 99% | 0.97 | 0.67 | 0.14 | 0.60 |
| 84 | 10.55 | S 78% | 0.67 | 0.94 | 0.04 | 0.55 |
| 85 | 10.60 | S 95% | 0.40 | 1.36 | 0.06 | 0.61 |
| 86 | 10.61 | S 96% | 0.40 | 1.33 | 0.07 | 0.60 |
| 87 | 10.63 | S 92% | 1.13 | 0.49 | 0.06 | 0.56 |
| 88 | 10.66 | S 81% | 1.12 | 0.44 | 0.04 | 0.53 |
| 89 | 10.68 | S 94% | 1.05 | 0.66 | 0.08 | 0.60 |
| 90 | 10.69 | S 94% | 1.02 | 0.71 | 0.09 | 0.60 |
| 91 | 10.73 | S 90% | 1.02 | 0.65 | 0.14 | 0.60 |
| 92 | 10.83 | S 84% | 0.99 | 0.49 | 0.04 | 0.51 |
| 93 | 10.85 | S 93% | 0.73 | 0.85 | 0.07 | 0.55 |
| 94 | 10.86 | S 90% | 1.01 | 0.61 | 0.08 | 0.57 |
| 95 | 10.88 | S 91% | 0.69 | 0.97 | 0.07 | 0.58 |
| 96 | 10.90 | S 93% | 0.64 | 1.02 | 0.09 | 0.59 |
| 97 | 10.94 | S 76% | 0.31 | 0.88 | 0.05 | 0.41 |
| 98 | 11.00 | S 82% | 0.13 | 0.38 | 0.33 | 0.28 |
| 99 | 11.02 | S 88% | 0.46 | 1.41 | 0.06 | 0.64 |
| 100 | 11.06 | S 83% | 0.25 | 0.75 | 0.25 | 0.42 |
| 101 | 11.08 | S 85% | 0.33 | 1.02 | 0.19 | 0.51 |
| 102 | 11.15 | S 83% | 0.98 | 1.11 | 0.04 | 0.71 |
| 103 | 11.18 | S 84% | 0.90 | 1.18 | 0.07 | 0.72 |
| 104 | 11.19 | S 98% | 1.58 | 0.34 | 0.09 | 0.67 |
| 105 | 11.42 | S 82% | 0.95 | 0.85 | 0.08 | 0.63 |
| 106 | 11.85 | S 79% | 0.64 | 0.62 | 0.09 | 0.45 |
| 107 | 11.88 | S 79% | 0.68 | 0.63 | 0.13 | 0.48 |
| 108 | 12.00 | S 89% | 0.32 | 0.42 | 0.13 | 0.29 |
| 109 | 12.08 | S 90% | 0.23 | 0.40 | 0.18 | 0.27 |
| 110 | 12.37 | S 91% | 0.23 | 0.62 | 0.11 | 0.32 |
| 111 | 12.43 | S 91% | 0.33 | 0.45 | 0.10 | 0.29 |
| 112 | 12.53 | S 92% | 0.27 | 0.48 | 0.19 | 0.31 |
| 113 | 12.68 | S 100% | 0.20 | 0.32 | 0.16 | 0.23 |
| 114 | 13.43 | S 83% | 0.46 | 0.56 | 0.08 | 0.37 |
| 115 | 13.44 | S 92% | 0.38 | 0.54 | 0.07 | 0.33 |
| 116 | 13.46 | S 100% | 0.31 | 0.54 | 0.07 | 0.31 |
| 117 | 14.69 | S 99% | 0.14 | 0.37 | 0.01 | 0.17 |
| 118 | 14.71 | S 99% | 0.15 | 0.36 | 0.01 | 0.17 |
| 119 | 14.94 | S 99% | −0.05 | 0.13 | 0.10 | 0.06 |
| 120 | 14.96 | S 99% | −0.04 | 0.14 | 0.10 | 0.06 |
| 121 | 15.12 | F 86% | −0.60 | −0.74 | −0.70 | −0.68 |
| 122 | 15.60 | F 87% | −0.53 | −0.64 | −0.59 | −0.58 |
| 123 | 16.37 | F 87% | −0.34 | −0.53 | −0.51 | −0.46 |
| 124 | 16.49 | F 86% | −0.26 | −0.72 | −0.65 | −0.55 |
| 125 | 17.34 | F 86% | −0.34 | −0.37 | −0.39 | −0.37 |
| 126 | 18.19 | F 85% | −0.16 | −0.36 | −0.41 | −0.31 |

Over the whole mesh, with the branches numbered by frequency at each wave vector:

| Branch | Range (THz) | Mean γ | Its standard deviation | Heat capacity at 300 K (k) | Mostly |
| --- | --- | --- | --- | --- | --- |
| 1 | 0.17 to 0.92 | 1.00 | 0.71 | 0.999 | Sb 44% |
| 2 | 0.26 to 1.06 | 0.97 | 0.56 | 0.999 | Sb 48% |
| 3 | 0.37 to 1.11 | 1.01 | 0.54 | 0.998 | Sb 47% |
| 4 | 0.51 to 1.19 | 1.20 | 0.63 | 0.998 | Sb 45% |
| 5 | 0.59 to 1.28 | 1.27 | 0.47 | 0.998 | Sb 44% |
| 6 | 0.69 to 1.37 | 1.47 | 0.38 | 0.997 | Sb 47% |
| 7 | 0.75 to 1.53 | 1.48 | 0.47 | 0.997 | Sb 44% |
| 8 | 0.86 to 1.64 | 1.57 | 0.44 | 0.996 | Sb 46% |
| 9 | 1.06 to 1.73 | 1.63 | 0.35 | 0.996 | Sb 43% |
| 10 | 1.13 to 1.76 | 1.62 | 0.41 | 0.995 | Sb 41% |
| 11 | 1.21 to 1.86 | 1.67 | 0.33 | 0.995 | Sb 43% |
| 12 | 1.24 to 1.92 | 1.59 | 0.31 | 0.994 | Sb 42% |
| 13 | 1.28 to 1.95 | 1.63 | 0.42 | 0.994 | Sb 42% |
| 14 | 1.41 to 2.03 | 1.57 | 0.24 | 0.993 | S 51% |
| 15 | 1.49 to 2.07 | 1.40 | 0.32 | 0.993 | Sb 41% |
| 16 | 1.57 to 2.17 | 1.25 | 0.27 | 0.992 | Sb 44% |
| 17 | 1.67 to 2.24 | 1.32 | 0.38 | 0.992 | Sb 36% |
| 18 | 1.83 to 2.33 | 1.21 | 0.25 | 0.991 | Sb 38% |
| 19 | 1.91 to 2.38 | 1.29 | 0.32 | 0.990 | Sb 44% |
| 20 | 1.97 to 2.55 | 1.27 | 0.40 | 0.989 | Sb 33% |
| 21 | 2.03 to 2.68 | 1.37 | 0.35 | 0.989 | S 41% |
| 22 | 2.11 to 2.81 | 1.25 | 0.37 | 0.988 | S 39% |
| 23 | 2.21 to 2.85 | 1.29 | 0.42 | 0.987 | S 39% |
| 24 | 2.23 to 2.92 | 1.35 | 0.38 | 0.986 | S 42% |
| 25 | 2.34 to 3.01 | 1.27 | 0.37 | 0.985 | S 38% |
| 26 | 2.42 to 3.05 | 1.29 | 0.30 | 0.984 | S 36% |
| 27 | 2.50 to 3.09 | 1.15 | 0.26 | 0.983 | S 43% |
| 28 | 2.60 to 3.21 | 1.07 | 0.19 | 0.982 | S 40% |
| 29 | 2.65 to 3.31 | 1.07 | 0.26 | 0.981 | S 38% |
| 30 | 2.72 to 3.38 | 0.94 | 0.45 | 0.980 | S 42% |
| 31 | 2.91 to 3.41 | 0.98 | 0.36 | 0.978 | S 39% |
| 32 | 3.01 to 3.55 | 0.88 | 0.37 | 0.977 | S 45% |
| 33 | 3.23 to 3.62 | 0.68 | 0.53 | 0.976 | Sb 39% |
| 34 | 3.25 to 3.71 | 0.62 | 0.52 | 0.975 | Sb 42% |
| 35 | 3.30 to 3.83 | 0.98 | 0.25 | 0.973 | W 46% |
| 36 | 3.49 to 3.86 | 1.05 | 0.28 | 0.971 | S 44% |
| 37 | 3.62 to 3.98 | 1.04 | 0.24 | 0.970 | S 46% |
| 38 | 3.67 to 4.01 | 0.93 | 0.16 | 0.969 | W 41% |
| 39 | 3.74 to 4.05 | 0.87 | 0.19 | 0.968 | S 44% |
| 40 | 3.78 to 4.13 | 0.85 | 0.19 | 0.967 | S 42% |
| 41 | 3.94 to 4.17 | 0.84 | 0.17 | 0.966 | S 43% |
| 42 | 3.98 to 4.19 | 0.79 | 0.17 | 0.965 | S 47% |
| 43 | 4.08 to 4.27 | 0.83 | 0.14 | 0.964 | S 41% |
| 44 | 4.11 to 4.34 | 0.85 | 0.13 | 0.963 | W 44% |
| 45 | 4.12 to 4.40 | 0.79 | 0.14 | 0.962 | W 38% |
| 46 | 4.16 to 4.42 | 0.81 | 0.12 | 0.961 | W 51% |
| 47 | 4.28 to 4.46 | 0.85 | 0.10 | 0.960 | W 63% |
| 48 | 4.32 to 4.55 | 0.83 | 0.10 | 0.959 | W 58% |
| 49 | 4.37 to 4.57 | 0.84 | 0.09 | 0.959 | W 68% |
| 50 | 4.42 to 4.60 | 0.97 | 0.14 | 0.957 | W 57% |
| 51 | 4.55 to 4.81 | 1.10 | 0.14 | 0.956 | S 39% |
| 52 | 4.60 to 4.96 | 1.08 | 0.06 | 0.954 | F 35% |
| 53 | 4.68 to 5.22 | 0.92 | 0.05 | 0.948 | W 84% |
| 54 | 4.82 to 5.33 | 0.86 | 0.08 | 0.945 | W 81% |
| 55 | 5.20 to 5.53 | 0.79 | 0.12 | 0.941 | W 69% |
| 56 | 5.27 to 5.63 | 0.84 | 0.04 | 0.940 | W 79% |
| 57 | 5.46 to 5.69 | 0.78 | 0.09 | 0.936 | S 77% |
| 58 | 5.62 to 5.69 | 0.82 | 0.04 | 0.935 | S 87% |
| 59 | 6.01 to 6.38 | 0.09 | 0.10 | 0.922 | F 76% |
| 60 | 6.46 to 6.60 | 0.67 | 0.06 | 0.914 | S 71% |
| 61 | 6.51 to 6.62 | 0.66 | 0.13 | 0.913 | S 76% |
| 62 | 6.58 to 6.78 | 0.59 | 0.05 | 0.910 | F 72% |
| 63 | 6.63 to 7.04 | 0.48 | 0.07 | 0.906 | F 90% |
| 64 | 6.68 to 7.08 | 0.39 | 0.09 | 0.904 | F 85% |
| 65 | 7.64 to 8.21 | 0.09 | 0.36 | 0.872 | F 61% |
| 66 | 7.67 to 8.54 | 0.14 | 0.38 | 0.865 | F 55% |
| 67 | 8.14 to 8.91 | 0.22 | 0.07 | 0.855 | S 62% |
| 68 | 8.55 to 8.92 | 0.30 | 0.08 | 0.851 | S 53% |
| 69 | 9.00 to 9.19 | 0.22 | 0.10 | 0.842 | S 87% |
| 70 | 9.03 to 9.25 | 0.21 | 0.08 | 0.841 | S 84% |
| 71 | 9.08 to 9.35 | 0.26 | 0.08 | 0.836 | S 89% |
| 72 | 9.13 to 9.37 | 0.24 | 0.10 | 0.834 | S 87% |
| 73 | 9.27 to 9.61 | 0.24 | 0.15 | 0.831 | S 92% |
| 74 | 9.32 to 9.67 | 0.34 | 0.16 | 0.828 | S 95% |
| 75 | 9.41 to 9.75 | 0.38 | 0.09 | 0.824 | S 92% |
| 76 | 9.61 to 9.79 | 0.29 | 0.09 | 0.822 | S 86% |
| 77 | 9.65 to 9.93 | 0.35 | 0.11 | 0.820 | S 89% |
| 78 | 9.71 to 9.96 | 0.44 | 0.13 | 0.817 | S 95% |
| 79 | 9.75 to 10.04 | 0.41 | 0.17 | 0.816 | S 94% |
| 80 | 9.80 to 10.22 | 0.39 | 0.20 | 0.812 | S 94% |
| 81 | 9.87 to 10.32 | 0.43 | 0.19 | 0.808 | S 94% |
| 82 | 10.05 to 10.40 | 0.44 | 0.18 | 0.803 | S 94% |
| 83 | 10.16 to 10.43 | 0.37 | 0.23 | 0.800 | S 93% |
| 84 | 10.21 to 10.58 | 0.51 | 0.15 | 0.797 | S 92% |
| 85 | 10.49 to 10.62 | 0.57 | 0.02 | 0.793 | S 85% |
| 86 | 10.52 to 10.63 | 0.57 | 0.02 | 0.791 | S 85% |
| 87 | 10.54 to 10.65 | 0.57 | 0.02 | 0.790 | S 87% |
| 88 | 10.59 to 10.69 | 0.56 | 0.03 | 0.789 | S 86% |
| 89 | 10.65 to 10.71 | 0.55 | 0.04 | 0.788 | S 86% |
| 90 | 10.68 to 10.75 | 0.56 | 0.04 | 0.788 | S 88% |
| 91 | 10.69 to 10.79 | 0.57 | 0.04 | 0.787 | S 89% |
| 92 | 10.71 to 10.81 | 0.58 | 0.04 | 0.785 | S 90% |
| 93 | 10.72 to 10.86 | 0.54 | 0.06 | 0.784 | S 88% |
| 94 | 10.77 to 10.89 | 0.54 | 0.05 | 0.783 | S 89% |
| 95 | 10.82 to 10.93 | 0.53 | 0.06 | 0.782 | S 89% |
| 96 | 10.85 to 10.96 | 0.52 | 0.07 | 0.781 | S 88% |
| 97 | 10.86 to 11.06 | 0.57 | 0.07 | 0.779 | S 91% |
| 98 | 10.88 to 11.07 | 0.50 | 0.13 | 0.777 | S 89% |
| 99 | 11.01 to 11.09 | 0.39 | 0.11 | 0.775 | S 86% |
| 100 | 11.06 to 11.12 | 0.40 | 0.12 | 0.774 | S 86% |
| 101 | 11.08 to 11.30 | 0.60 | 0.11 | 0.772 | S 92% |
| 102 | 11.11 to 11.34 | 0.65 | 0.03 | 0.771 | S 92% |
| 103 | 11.16 to 11.47 | 0.65 | 0.04 | 0.768 | S 87% |
| 104 | 11.18 to 11.49 | 0.64 | 0.04 | 0.766 | S 84% |
| 105 | 11.30 to 11.69 | 0.60 | 0.05 | 0.763 | S 82% |
| 106 | 11.32 to 11.82 | 0.55 | 0.06 | 0.759 | S 80% |
| 107 | 11.75 to 12.24 | 0.38 | 0.10 | 0.741 | S 84% |
| 108 | 12.03 to 12.30 | 0.32 | 0.05 | 0.735 | S 88% |
| 109 | 12.09 to 12.35 | 0.31 | 0.04 | 0.733 | S 89% |
| 110 | 12.27 to 12.42 | 0.31 | 0.01 | 0.729 | S 90% |
| 111 | 12.39 to 12.59 | 0.32 | 0.05 | 0.726 | S 89% |
| 112 | 12.40 to 12.62 | 0.31 | 0.02 | 0.723 | S 92% |
| 113 | 12.52 to 12.85 | 0.29 | 0.05 | 0.720 | S 93% |
| 114 | 12.53 to 13.42 | 0.39 | 0.05 | 0.709 | S 80% |
| 115 | 13.44 to 13.44 | 0.30 | 0.00 | 0.690 | S 100% |
| 116 | 13.46 to 13.46 | 0.31 | 0.00 | 0.689 | S 100% |
| 117 | 14.65 to 14.69 | 0.16 | 0.01 | 0.645 | S 99% |
| 118 | 14.66 to 14.71 | 0.17 | 0.01 | 0.644 | S 99% |
| 119 | 14.90 to 14.94 | 0.06 | 0.00 | 0.635 | S 99% |
| 120 | 14.91 to 14.96 | 0.07 | 0.00 | 0.634 | S 99% |
| 121 | 15.13 to 15.74 | −0.59 | 0.05 | 0.615 | F 86% |
| 122 | 15.60 to 15.89 | −0.56 | 0.02 | 0.605 | F 87% |
| 123 | 16.02 to 16.40 | −0.54 | 0.03 | 0.589 | F 86% |
| 124 | 16.34 to 16.57 | −0.58 | 0.04 | 0.579 | F 86% |
| 125 | 17.34 to 17.50 | −0.35 | 0.01 | 0.544 | F 86% |
| 126 | 17.63 to 18.28 | −0.33 | 0.03 | 0.526 | F 86% |

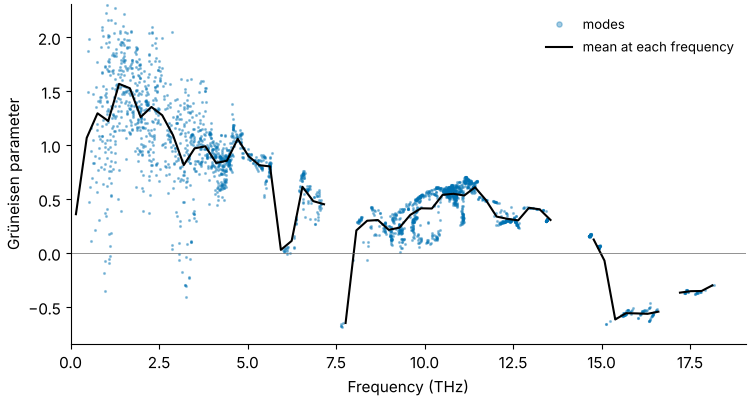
The volume Grüneisen parameters of 2,500 modes of S2 picked at random from the mesh, of which 10 lie outside the plot. A positive one softens as the crystal swells. Modes with a negative one hold 4.4% of the heat capacity at 300 K.

### Expansion to first order

Warming at a fixed cell builds up a thermal pressure, positive in compression, whose slope with temperature is Σ c·γᵢ/V over the modes, where c is a mode's heat capacity. Letting the cell yield turns that into α = S·Σ c·γ/V. At 300 K, Cv = 2.5960 k per atom and V = 21.443 Å³ per atom, so Cv/V = 1.6715 MPa/K.

| Direction | γ, weighted by heat capacity | Thermal pressure's slope (MPa/K) | α (10⁻⁶/K) |
| --- | --- | --- | --- |
| xx | 0.736 | 1.230 | 7.27 |
| yy | 0.728 | 1.217 | 5.20 |
| zz | 0.759 | 1.269 | 50.09 |
| yz | 0.090 | 0.151 | 45.84 |
| xz | 0.052 | 0.088 | 8.40 |
| xy | 0.050 | 0.084 | 4.29 |

The first three add up to a volume coefficient of 62.6×10⁻⁶/K, and the shears are engineering strains. The tensor's principal values are −4.4, 6.9, 60.1×10⁻⁶/K. Zero-point motion alone swells the static cell by 0.44% in volume. The heat capacity at constant pressure adds T·V·α·C·α, which is 0.0405 k per atom at 300 K.

| T (K) | γ = αBV/Cv | α along a (10⁻⁶/K) | along b | along c | α volume | Volume over the static one (%) | Cp (J/(K mol of atoms)) |
| --- | --- | --- | --- | --- | --- | --- | --- |
| 30 | 2.038 | 0.88 | −0.28 | 27.36 | 25.88 | 0.469 | 3.371 |
| 40 | 1.831 | 1.63 | −0.06 | 34.59 | 33.71 | 0.499 | 4.892 |
| 50 | 1.671 | 2.30 | 0.28 | 39.54 | 39.42 | 0.535 | 6.274 |
| 75 | 1.391 | 3.60 | 1.26 | 46.55 | 48.20 | 0.646 | 9.233 |
| 100 | 1.198 | 4.55 | 2.17 | 49.93 | 53.10 | 0.773 | 11.823 |
| 125 | 1.064 | 5.28 | 2.96 | 51.75 | 56.19 | 0.910 | 14.102 |
| 150 | 0.972 | 5.83 | 3.59 | 52.79 | 58.24 | 1.053 | 16.023 |
| 200 | 0.862 | 6.58 | 4.45 | 53.77 | 60.64 | 1.351 | 18.858 |
| 250 | 0.803 | 7.02 | 4.97 | 54.15 | 61.87 | 1.658 | 20.699 |
| 300 | 0.768 | 7.28 | 5.30 | 54.31 | 62.57 | 1.969 | 21.921 |
| 350 | 0.746 | 7.46 | 5.51 | 54.38 | 62.99 | 2.283 | 22.764 |
| 400 | 0.731 | 7.58 | 5.65 | 54.42 | 63.26 | 2.599 | 23.370 |
| 450 | 0.721 | 7.66 | 5.75 | 54.43 | 63.44 | 2.915 | 23.823 |
| 500 | 0.714 | 7.72 | 5.83 | 54.44 | 63.57 | 3.233 | 24.174 |

Under 30 K the mesh is too coarse for the few modes that count. By 600 K the strain from warming has passed 1.7% in the mean or 3% in one direction, and a theory of first order gives no value.

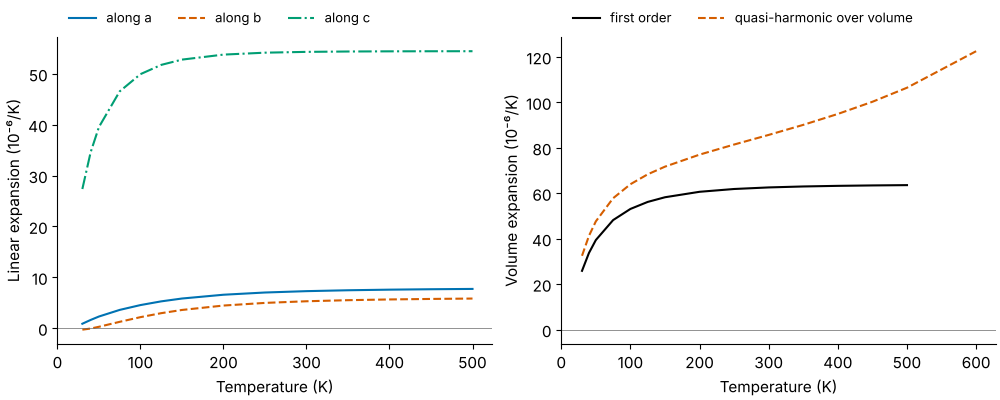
The coefficients of thermal expansion of S2, along the conventional cell's axes to first order (left) and of its volume (right). The first-order curves end before the strain from warming passes 1.7% in the mean or 3% in one direction. The quasi-harmonic curve ends where its least free energy leaves the volumes in the fit, or at 1,000 K.

### The quasi-harmonic approximation over volume

At each of these volumes the cell's shape and the atoms were relaxed in the static potential, and the phonons were calculated again. Energies are in meV per atom, the static one being measured from the static minimum.

| Change (%) | Volume (Å³/atom) | Static energy | Static pressure (GPa) | Lowest mode (THz) | Mean (THz) | Phonons' free energy at 0 K | 300 K | 600 K | 900 K | In the fit |
| --- | --- | --- | --- | --- | --- | --- | --- | --- | --- | --- |
| −3.5 | 20.692 | 1.93 | 0.880 | 0.19 | 7.481 | 46.41 | 0.90 | −114.80 | −269.13 | yes |
| −2.0 | 21.014 | 0.59 | 0.461 | 0.18 | 7.446 | 46.19 | 0.07 | −116.41 | −271.53 | yes |
| −1.0 | 21.228 | 0.14 | 0.217 | 0.17 | 7.419 | 46.03 | −0.62 | −117.76 | −273.54 | yes |
| 0.0 | 21.443 | 0.00 | 0.000 | 0.17 | 7.396 | 45.88 | −1.26 | −119.01 | −275.42 | yes |
| 1.0 | 21.657 | 0.13 | −0.195 | 0.16 | 7.380 | 45.78 | −1.73 | −119.94 | −276.81 | yes |
| 2.0 | 21.872 | 0.51 | −0.360 | 0.13 | 7.363 | 45.68 | −2.30 | −121.07 | −278.49 | yes |
| 3.5 | 22.193 | 1.39 | −0.518 | 0.11 | 7.352 | 45.61 | −3.04 | −122.54 | −280.70 | yes |
| 5.0 | 22.515 | 2.60 | −0.684 | 0.11 | 7.329 | 45.47 | −3.91 | −124.28 | −283.31 | yes |
| 7.0 | 22.944 | 4.69 | −0.871 | 0.08 | 7.306 | 45.32 | −4.86 | −126.14 | −286.09 | yes |
| 9.5 | 23.480 | 7.90 | −1.037 | 0.09i | 7.282 | 45.18 | −5.93 | −128.27 | −289.27 | no |

Modes that are imaginary or under 0.1 THz are left out of the sums, and take their entropy with them. So the fit uses the longest run of volumes round the static one in which a real lowest mode keeps a third of its frequency, the share that is left out changes by under 0.05%, the cell relaxed, and the results lie on smooth curves.

The static energy is fitted by a third-order Birch–Murnaghan curve, which gives the calculated pressures within 0.04 GPa, and the phonons' free energy by a parabola, which misses it at 300 K by at most 0.080 meV per atom. Their sum F is least at the equilibrium volume. There B = V·∂²F/∂V², α = (∂s/∂V)/B with s the entropy, and Cp = Cv + T·V·B·α².

| T (K) | Volume (Å³/atom) | B (GPa) | α volume (10⁻⁶/K) | The same to first order | Cp (J/(K mol of atoms)) |
| --- | --- | --- | --- | --- | --- |
| 0 | 21.5410 | 19.5 | 0.0 | 0.0 | 0.000 |
| 50 | 21.5674 | 19.1 | 47.6 | 39.4 | 6.303 |
| 75 | 21.5961 | 18.8 | 57.8 | 48.2 | 9.265 |
| 100 | 21.6293 | 18.4 | 64.0 | 53.1 | 11.861 |
| 125 | 21.6654 | 18.0 | 68.3 | 56.2 | 14.147 |
| 150 | 21.7031 | 17.6 | 71.7 | 58.2 | 16.075 |
| 200 | 21.7841 | 16.8 | 77.0 | 60.6 | 18.928 |
| 250 | 21.8708 | 16.0 | 81.4 | 61.9 | 20.791 |
| 300 | 21.9620 | 15.2 | 85.7 | 62.6 | 22.042 |
| 350 | 22.0588 | 14.4 | 90.1 | 63.0 | 22.922 |
| 400 | 22.1613 | 13.6 | 94.9 | 63.3 | 23.575 |
| 450 | 22.2693 | 12.7 | 100.2 | 63.4 | 24.086 |
| 500 | 22.3847 | 11.9 | 106.4 | 63.6 | 24.509 |
| 600 | 22.6414 | 10.0 | 122.5 | none | 25.224 |

By 700 K the least free energy has left the volumes in the fit, and no value is given.

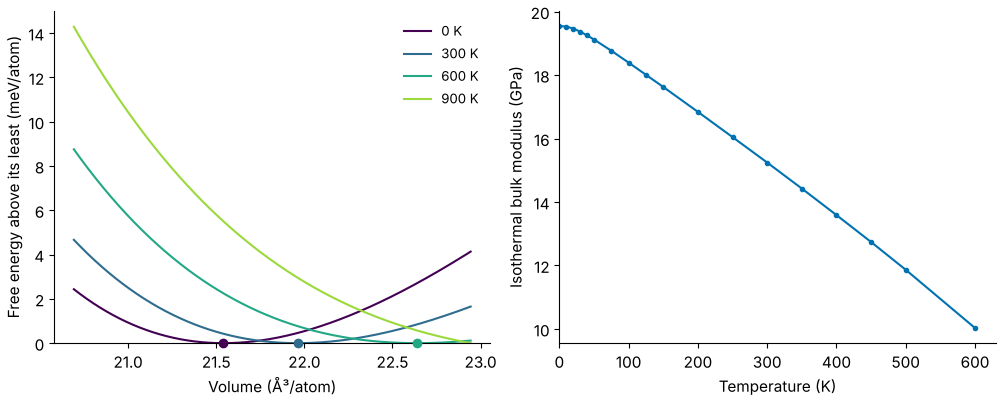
The fitted quasi-harmonic free energy of S2 against volume, each curve measured from its own lowest value, with a dot on each minimum that lies inside the range (left). The bulk modulus is the curvature at the minimum (right).

### Error bars

The first-order calculation was repeated with a supercell of 798 atoms, a mesh of 10×6×2 and strains of ±1.0%. Its lowest mode is 0.26 THz. At 300 K the two runs give the following.

| Run | α along a (10⁻⁶/K) | along b | along c | α volume | γ = αBV/Cv | Static B (GPa) | Cp (J/(K mol of atoms)) | Entropy (J/(K mol of atoms)) |
| --- | --- | --- | --- | --- | --- | --- | --- | --- |
| Main | 7.28 | 5.30 | 54.31 | 62.57 | 0.77 | 20.52 | 21.92 | 29.12 |
| Repeated | 7.50 | 5.63 | 53.71 | 64.13 | 0.79 | 20.62 | 21.92 | 29.12 |

The fit over volume was repeated without an outer volume.

| Fit | B (GPa) | α volume (10⁻⁶/K) |
| --- | --- | --- |
| All volumes | 15.24 | 85.67 |
| Without the smallest | 15.33 | 85.48 |
| Without the largest | 14.54 | 90.65 |

The potential was tested against r²SCAN+rVV10 in a cell of 42 atoms of S2, at rest and with every atom moved at random by about 0.06 Å along each axis, one way and then the opposite way. The part of the forces that changes sign is harmonic, and the part that keeps its sign is anharmonic.

| Part | DFT's rms force (eV/Å) | The potential's over DFT's, by least squares | Rms miss |
| --- | --- | --- | --- |
| Harmonic | 1.0874 | 1.02 | 4% |
| Anharmonic | 0.2140 | 1.00 | 4% |

Scaling each set of constants to match DFT gives a further row. The expansion goes as the cubic constants over the square of the harmonic ones, γ as their plain ratio, B as the harmonic ones, and the entropy as −1.5R times their logarithm.

| Value | Source | Arithmetic | Change |
| --- | --- | --- | --- |
| Volume expansion, first order (10⁻⁶/K) | supercell, mesh and strain | 64.13 − 62.57 | 1.56 |
| Volume expansion, first order (10⁻⁶/K) | the two theories | 85.67 − 62.57 | 23.10 |
| Volume expansion, first order (10⁻⁶/K) | the potential against DFT | 62.57 × (1.02²/1.00 − 1) | 2.53 |
| Volume expansion, quasi-harmonic over volume (10⁻⁶/K) | the two theories | 62.57 − 85.67 | −23.10 |
| Volume expansion, quasi-harmonic over volume (10⁻⁶/K) | the fit's range | 90.65 − 85.67 | 4.98 |
| Volume expansion, quasi-harmonic over volume (10⁻⁶/K) | the potential against DFT | 85.67 × (1.02²/1.00 − 1) | 3.46 |
| Grüneisen parameter, αBV/Cv | supercell, mesh and strain | 0.79 − 0.77 | 0.02 |
| Grüneisen parameter, αBV/Cv | the two theories | 23.10 × 0.0123, which is BV/Cv in 10⁶ K | 0.28 |
| Grüneisen parameter, αBV/Cv | the potential against DFT | 0.77 × (1.02/1.00 − 1) | 0.02 |
| Cp (J/(K mol of atoms)) | supercell, mesh and strain | 21.92 − 21.92 | 0.00 |
| Cp (J/(K mol of atoms)) | the expansion's bar | 2 × 23.29/71.46 × 0.34, which is Cp − Cv; 71.46 is the sum of the principal expansions without their signs | 0.22 |
| Vibrational entropy (J/(K mol of atoms)) | supercell, mesh and strain | 29.12 − 29.12 | 0.00 |
| Vibrational entropy (J/(K mol of atoms)) | the potential against DFT | 1.5R × ln 1.02 | 0.25 |
| Static bulk modulus (GPa) | supercell, mesh and strain | 20.62 − 20.52 | 0.10 |
| Static bulk modulus (GPa) | the potential against DFT | 20.52 × (1/1.02 − 1) | −0.40 |
| Bulk modulus, quasi-harmonic over volume (GPa) | the fit's range | 14.54 − 15.24 | −0.70 |
| Bulk modulus, quasi-harmonic over volume (GPa) | the potential against DFT | 15.24 × (1/1.02 − 1) | −0.30 |

A value's bar is the root of the sum of the squares of its changes, and at least one in the last place that is printed.

## The polymorph's values

| At 300 K | Value | Error bar | The bar covers |
| --- | --- | --- | --- |
| Volume expansion, first order (10⁻⁶/K) | 62.6 | ±23.3 | supercell, mesh and strain; the two theories; the potential against DFT |
| Volume expansion, quasi-harmonic over volume (10⁻⁶/K) | 85.7 | ±23.9 | the two theories; the fit's range; the potential against DFT |
| Grüneisen parameter, αBV/Cv | 0.77 | ±0.28 | supercell, mesh and strain; the two theories; the potential against DFT |
| Cp (J/(K mol of atoms)) | 21.92 | ±0.22 | supercell, mesh and strain; the expansion's bar |
| Vibrational entropy (J/(K mol of atoms)) | 29.12 | ±0.25 | supercell, mesh and strain; the potential against DFT |
| Static bulk modulus (GPa) | 20.5 | ±0.4 | supercell, mesh and strain; the potential against DFT |
| Bulk modulus, quasi-harmonic over volume (GPa) | 15.2 | ±0.8 | the fit's range; the potential against DFT |
| Cp (J/(g K)) | 0.339 | ±0.003 | supercell, mesh and strain; the expansion's bar |
| Debye temperature of the hot limit, from the mean square frequency (K) | 537 | not calculated | nothing |

The linear expansion of S2 at 300 K, to first order and in 10⁻⁶/K, is:

| Run | Along a | Along b | Along c | Least principal value | Middle | Greatest |
| --- | --- | --- | --- | --- | --- | --- |
| Main | 7.3 | 5.3 | 54.3 | −4.4 | 6.9 | 60.1 |
| Repeated with other settings | 7.5 | 5.6 | 53.7 | 0.7 | 7.2 | 56.2 |

As a test, six supercells were drawn from the harmonic phonons' own distribution of displacements, with zero-point motion. This is the rms force that the harmonic constants miss in them, as a share of the whole, at the first of 100, 300 and 600 K where it passes 40%. The test's supercell is smaller than the phonons', and has harmonic constants of its own. A large share need not shift an element's mean frequency much.

| T (K) | All atoms of S2 | F | S | Sb | W |
| --- | --- | --- | --- | --- | --- |
| 300 | 29% | 51% | 23% | 42% | 12% |

No bar covers anharmonicity beyond the quasi-harmonic level or the functional's error. The test against DFT enters only as overall ratios of the forces in a fixed cell, and strains nothing, so the potential's error can be far over these bars, most of all in the bulk modulus. For F in S2 51% of the rms force isn't harmonic at 300 K, so that element's motion is rough from there. No separate long-range electric term is added to the phonons, so the splitting of longitudinal from transverse optical modes is missing at Γ and rough near it. Values above room temperature assume that the phase survives.
